# Isotope shifts of the vibrations: Li4MgN2O8, polymorph F1

The nominal charges in Li4MgN2O8 are Li +1, Mg +2, N +5 and O -2.

## Ordering F1-1 (P-1)

It stands for 88% of the polymorph at 300 K. Its modes are its own, so what follows isn't averaged with other orderings.

The modes are from r²SCAN+rVV10, in our DFT code.

Changing an isotope changes the masses and leaves the force constants alone, so the shifts show which atoms each line belongs to. The dynamical matrix was built again from the force constants that were calculated for the vibrations at Γ, with each of the elements below in turn given another mass, and modes were paired by the overlap of their eigenvectors. A star marks a pair whose squared overlap is under 0.7, where the new mass mixes neighbouring modes and the shift means little. The masses are physical constants.

| Element | Usual mass (amu) | Substituted mass (amu) |
| --- | --- | --- |
| Li | 6.940 | 6.015 |
| N | 14.007 | 15.000 |
| O | 15.999 | 17.999 |
| Mg | 24.305 | 25.983 |

| cm⁻¹ | Symmetry | Li's share (%), and shift with ⁶Li (cm⁻¹) | N's share (%), and shift with ¹⁵N (cm⁻¹) | O's share (%), and shift with ¹⁸O (cm⁻¹) | Mg's share (%), and shift with ²⁶Mg (cm⁻¹) |
| --- | --- | --- | --- | --- | --- |
| 50.5 | Au | 18, 0.63 | 6, -0.10 | 59, -1.76 | 17, -0.30 |
| 93.8 | Ag | 2, 0.10 | 19, -0.62 | 79, -4.30 | 1, -0.03 |
| 102.7 | Au | 14, 0.90 | 15, -0.53 | 68, -4.15 | 4, -0.15 |
| 105.9 | Ag | 8, 0.56 | 5, -0.20 | 86, -5.30 | 0, -0.01 |
| 105.9 | Au | 13, 0.94 | 9, -0.35 | 60, -3.79 | 17, -0.60 |
| 109.0 | Au | 2, 0.11 | 18, -0.69 | 79, -5.04 | 1, -0.06 |
| 109.6 | Ag | 2, 0.15 | 15, -0.59 | 82, -5.22 | 1, -0.03 |
| 116.4 | Ag | 2, 0.18 | 19, -0.76 | 78, -5.32 | 1, -0.03 |
| 116.6 | Au | 12, 0.92 | 6, -0.24 | 67, -4.61 | 15, -0.60 |
| 119.8 | Ag | 14, 1.09 | 12, -0.50 | 61, -4.45 | 13, -0.56 |
| 121.5 | Ag | 6, 0.49 | 17, -0.73 | 76, -5.29 | 1, -0.04 |
| 127.2 | Ag | 4, 0.28 | 13, -0.59 | 81, -6.02 | 2, -0.11 |
| 127.7 | Au | 3, 0.28 | 16, -0.73 | 80, -5.97 | 0, -0.02 |
| 132.6 | Ag | 7, 0.65 | 8, -0.40 | 82, -6.34 | 2, -0.10 |
| 132.9 | Au | 5, 0.40 | 11, -0.51 | 78, -6.07 | 6, -0.28 |
| 133.9 | Ag | 7, 0.63 | 14, -0.65 | 78, -6.07 | 1, -0.05 |
| 138.5 | Au | 17, 1.31 | 6, -0.28 | 58, -4.78 | 19, -0.93 |
| 139.9 | Au | 10, 0.93 | 4, -0.19 | 83, -6.94 | 3, -0.13 |
| 145.2 | Ag | 4, 0.41 | 7, -0.39 | 88, -7.40 | 0, -0.01 |
| 145.9 | Au | 1, 0.13 | 14, -0.74 | 84, -7.10 | 1, -0.03 |
| 149.6 | Ag | 5, 0.47 | 14, -0.75 | 78, -6.86 | 2, -0.13 |
| 152.8 | Au | 45, 4.20* | 5, -0.35 | 47, -4.72 | 3, -0.14 |
| 153.9 | Au | 8, 0.46 | 10, -0.47 | 82, -7.42 | 0, -0.02 |
| 159.9 | Ag | 7, 0.74 | 6, -0.34 | 79, -7.57 | 8, -0.46 |
| 160.0 | Au | 17, 2.78 | 6, -0.30 | 76, -6.59 | 1, -0.08 |
| 163.7 | Ag | 7, 0.73 | 10, -0.56 | 79, -7.52 | 4, -0.23 |
| 169.5 | Ag | 10, 1.05 | 8, -0.45 | 80, -7.87 | 3, -0.18 |
| 172.2 | Au | 10, 2.54* | 5, -0.30 | 75, -6.51* | 10, -0.67 |
| 172.5 | Au | 8, 0.34* | 6, -0.33 | 81, -8.83* | 5, -0.19 |
| 176.2 | Ag | 4, 0.43 | 8, -0.51 | 83, -8.59 | 5, -0.32 |
| 177.5 | Au | 5, 0.58 | 6, -0.36 | 84, -8.65 | 5, -0.36 |
| 177.5 | Ag | 18, 1.91 | 4, -0.23 | 68, -7.66 | 10, -0.64 |
| 178.9 | Au | 3, 0.33 | 10, -0.63 | 86, -8.90 | 1, -0.08 |
| 180.6 | Ag | 14, 1.55 | 7, -0.46 | 68, -7.44 | 11, -0.68 |
| 182.2 | Au | 4, 0.46 | 9, -0.59 | 86, -9.07 | 2, -0.12 |
| 184.4 | Ag | 8, 0.90 | 7, -0.43 | 80, -8.31 | 6, -0.37 |
| 185.1 | Au | 2, 0.23 | 6, -0.38 | 88, -9.33 | 4, -0.27 |
| 188.9 | Ag | 23, 3.37 | 3, -0.22 | 58, -5.52 | 15, -0.91 |
| 189.6 | Au | 9, 1.04 | 3, -0.17 | 76, -8.31 | 13, -0.83 |
| 190.1 | Ag | 2, 0.21 | 7, -0.44 | 91, -9.98 | 1, -0.04 |
| 200.1 | Ag | 13, 1.49 | 7, -0.53 | 66, -8.50 | 14, -1.33 |
| 201.5 | Au | 8, 0.98 | 3, -0.23 | 82, -9.59 | 7, -0.62* |
| 203.3 | Au | 18, 2.42 | 2, -0.11 | 48, -6.09 | 32, -2.08* |
| 203.6 | Ag | 11, 1.09 | 10, -0.78 | 64, -8.20* | 15, -0.87 |
| 205.8 | Ag | 8, 1.72 | 13, -0.80 | 73, -7.38* | 6, -0.26 |
| 208.3 | Au | 3, 0.40 | 12, -0.84 | 85, -9.89 | 1, -0.04 |
| 209.8 | Ag | 15, 1.77 | 10, -0.76 | 70, -8.54 | 5, -0.37 |
| 212.6 | Au | 15, 1.66 | 14, -1.08 | 65, -8.16 | 6, -0.41 |
| 215.9 | Ag | 4, 0.60 | 5, -0.34 | 89, -11.08 | 2, -0.14 |
| 221.5 | Au | 14, 1.51 | 4, -0.33 | 79, -10.70 | 2, -0.20 |
| 226.5 | Ag | 8, 1.09 | 2, -0.15 | 89, -11.67 | 1, -0.12 |
| 228.9 | Au | 31, 5.92 | 4, -0.33 | 53, -6.59 | 12, -0.89 |
| 230.8 | Ag | 41, 6.68 | 2, -0.15 | 44, -6.13 | 13, -1.03 |
| 246.4 | Au | 14, 2.01 | 5, -0.44 | 78, -11.55 | 2, -0.21 |
| 252.4 | Ag | 19, 2.60 | 6, -0.52 | 71, -11.14 | 3, -0.30 |
| 257.8 | Au | 4, 0.52 | 6, -0.54 | 89, -13.40 | 1, -0.09 |
| 261.5 | Au | 32, 5.74 | 1, -0.11 | 57, -8.76 | 9, -0.77 |
| 263.2 | Ag | 25, 4.77 | 2, -0.19 | 64, -9.56 | 9, -0.76 |
| 269.1 | Ag | 41, 7.41 | 1, -0.10 | 56, -9.19 | 2, -0.20 |
| 277.2 | Ag | 13, 2.17 | 2, -0.21 | 30, -5.05 | 55, -5.20 |
| 293.5 | Au | 52, 11.17 | 0, -0.04 | 21, -3.70 | 27, -2.73 |
| 294.7 | Ag | 51, 11.25 | 0, -0.03 | 21, -3.74 | 28, -2.79 |
| 301.1 | Au | 71, 12.87 | 1, -0.05 | 18, -4.06 | 11, -1.29 |
| 303.8 | Au | 80, 19.55 | 1, -0.06 | 13, -2.02 | 6, -0.49 |
| 309.4 | Au | 79, 19.07 | 2, -0.17 | 16, -2.58 | 3, -0.30 |
| 311.2 | Ag | 84, 18.71 | 1, -0.14 | 12, -2.29 | 2, -0.30 |
| 317.7 | Au | 64, 14.41 | 0, -0.03 | 8, -1.49 | 28, -2.92 |
| 317.8 | Ag | 71, 16.90 | 1, -0.08 | 18, -3.44 | 11, -1.16 |
| 322.0 | Ag | 74, 16.37 | 1, -0.07 | 14, -2.91 | 12, -1.20 |
| 326.3 | Ag | 89, 20.54 | 0, -0.02 | 10, -2.02 | 1, -0.12 |
| 333.1 | Ag | 74, 16.45* | 2, -0.19 | 16, -3.03 | 8, -1.66 |
| 333.8 | Au | 82, 20.37 | 2, -0.22 | 16, -3.04 | 0, -0.01 |
| 334.7 | Au | 54, 12.98 | 0, -0.01 | 10, -2.01 | 36, -4.05 |
| 337.5 | Ag | 63, 17.06* | 1, -0.08 | 14, -2.90 | 22, -1.99 |
| 343.7 | Au | 88, 21.77 | 1, -0.12 | 10, -2.22 | 1, -0.11 |
| 345.1 | Ag | 57, 13.60 | 0, -0.05 | 22, -5.59 | 21, -2.83 |
| 347.3 | Ag | 81, 22.20 | 1, -0.12 | 13, -2.58* | 6, -0.49 |
| 350.2 | Ag | 71, 15.73* | 0, -0.05 | 21, -3.61* | 7, -0.75 |
| 354.8 | Ag | 62, 16.62* | 0, -0.04 | 27, -5.58 | 10, -0.97 |
| 357.7 | Au | 57, 15.12* | 0, -0.03 | 38, -7.84* | 5, -0.58 |
| 358.5 | Ag | 60, 17.86* | 0, -0.04 | 29, -5.38 | 11, -1.16 |
| 362.3 | Au | 44, 11.32* | 0, -0.02 | 54, -10.88* | 2, -0.25 |
| 366.2 | Au | 24, 4.65* | 0, -0.01 | 75, -17.71* | 1, -0.16 |
| 371.9 | Au | 77, 19.46 | 0, -0.04 | 16, -4.40 | 6, -0.82 |
| 377.1 | Au | 84, 23.02 | 0, -0.05 | 13, -2.36 | 3, -0.35 |
| 378.4 | Ag | 80, 22.71 | 0, -0.05 | 15, -2.00 | 5, -0.65 |
| 382.5 | Ag | 62, 22.14* | 0, -0.05 | 34, -3.68* | 3, -0.37 |
| 385.5 | Au | 77, 21.54 | 0, -0.04 | 19, -4.48 | 4, -0.46 |
| 388.9 | Ag | 29, 1.64* | 0, -0.02 | 69, -21.25* | 1, -0.14 |
| 392.6 | Au | 69, 20.89* | 0, -0.05 | 27, -5.04 | 3, -0.39 |
| 394.6 | Ag | 64, 17.66 | 1, -0.07 | 33, -7.95 | 2, -0.27 |
| 402.6 | Au | 63, 19.95 | 0, -0.05 | 35, -7.27 | 1, -0.14 |
| 405.8 | Ag | 51, 8.53* | 0, -0.02 | 39, -14.17* | 9, -1.46 |
| 406.2 | Au | 87, 29.26 | 0, -0.02 | 11, -0.02* | 1, -0.26 |
| 406.9 | Ag | 57, 26.15* | 0, -0.04 | 37, -2.45* | 6, -0.57 |
| 411.9 | Ag | 22, 8.53 | 0, -0.02 | 60, -13.83 | 18, -2.33 |
| 413.1 | Au | 30, 7.90* | 0, -0.02 | 54, -14.79* | 16, -2.08 |
| 431.5 | Ag | 73, 21.75 | 0, -0.01 | 23, -5.91 | 4, -0.60 |
| 431.7 | Au | 72, 21.54 | 0, -0.02 | 22, -5.97 | 6, -0.87 |
| 440.3 | Au | 78, 18.88* | 0, -0.02 | 14, -3.98 | 8, -1.39 |
| 441.3 | Ag | 88, 30.72* | 0, -0.01 | 10, -2.45 | 2, -0.67 |
| 447.9 | Ag | 60, 17.50* | 0, -0.02 | 5, -1.60 | 34, -4.68 |
| 455.2 | Au | 37, 17.38* | 0, -0.01 | 39, -10.01 | 24, -3.31 |
| 465.0 | Au | 61, 20.68 | 0, -0.05 | 29, -8.39 | 10, -1.38 |
| 466.6 | Ag | 63, 20.03 | 0, -0.05 | 27, -7.81 | 10, -1.53 |
| 479.8 | Au | 75, 21.71* | 0, -0.02 | 19, -7.72 | 6, -0.95 |
| 481.7 | Ag | 87, 30.66 | 0, -0.02 | 11, -2.91* | 2, -0.34 |
| 485.7 | Au | 56, 18.94* | 0, -0.08 | 30, -9.54 | 13, -2.06 |
| 492.8 | Ag | 34, 12.95 | 0, -0.01 | 58, -17.42* | 8, -1.30 |
| 497.6 | Au | 48, 16.81 | 0, -0.03 | 39, -11.51 | 13, -2.18 |
| 501.7 | Ag | 47, 16.03 | 0, -0.03 | 41, -13.60 | 12, -1.97 |
| 505.4 | Ag | 79, 29.95 | 0, -0.02 | 12, -3.16 | 10, -1.83 |
| 507.1 | Au | 38, 10.97* | 0, -0.02 | 51, -16.39 | 11, -2.05 |
| 511.7 | Ag | 20, 7.30 | 0, -0.01 | 61, -17.24 | 20, -2.96 |
| 513.4 | Au | 54, 15.30* | 0, -0.02 | 30, -2.35* | 15, -2.88 |
| 516.0 | Au | 40, 30.12* | 0, -0.05 | 50, -15.37* | 10, -1.19 |
| 525.8 | Au | 42, 15.70* | 0, -0.03 | 57, -18.04* | 1, -0.15 |
| 526.8 | Ag | 59, 20.94* | 0, -0.04 | 37, -11.54 | 3, -0.50 |
| 534.4 | Ag | 43, 19.40* | 0, -0.01 | 53, -13.92 | 4, -0.72 |
| 536.4 | Au | 77, 34.52 | 0, -0.05 | 17, -2.55 | 6, -1.02 |
| 536.9 | Ag | 29, 11.60 | 0, -0.04 | 64, -19.67 | 7, -1.15 |
| 561.5 | Au | 59, 26.55 | 0, -0.03 | 8, -2.10 | 33, -5.79 |
| 565.2 | Ag | 34, 18.66 | 0, -0.02 | 18, -4.10 | 48, -8.48 |
| 576.8 | Ag | 26, 14.25 | 0, -0.02 | 56, -18.43 | 18, -3.53 |
| 577.1 | Au | 23, 12.38 | 0, -0.04 | 59, -19.50 | 18, -3.45 |
| 592.9 | Au | 26, 13.03 | 1, -0.25 | 57, -18.62 | 16, -2.93 |
| 602.9 | Ag | 43, 21.15 | 0, -0.04 | 39, -11.25 | 17, -3.16 |
| 606.3 | Au | 41, 20.84 | 0, -0.03 | 39, -11.41 | 19, -3.39 |
| 607.8 | Ag | 52, 27.28 | 0, -0.05 | 44, -13.11 | 3, -0.41 |
| 705.2 | Au | 1, 0.59 | 7, -1.73 | 92, -37.31 | 0, -0.01 |
| 708.1 | Ag | 1, 0.40 | 7, -1.78 | 92, -37.60 | 0, -0.01 |
| 708.3 | Au | 1, 0.48 | 7, -1.76 | 92, -37.56 | 0, 0.00 |
| 711.0 | Ag | 1, 0.65 | 7, -1.69 | 92, -37.68 | 0, -0.01 |
| 712.7 | Au | 0, 0.08 | 8, -2.01 | 92, -37.78 | 0, 0.00 |
| 714.6 | Ag | 0, 0.06 | 8, -2.06 | 92, -37.86 | 0, 0.00 |
| 716.1 | Au | 0, 0.19 | 8, -1.92 | 92, -37.98 | 0, 0.00 |
| 718.8 | Ag | 0, 0.11 | 8, -1.99 | 92, -38.10 | 0, 0.00 |
| 757.5 | Ag | 0, 0.22 | 7, -1.76 | 93, -40.56 | 0, 0.00 |
| 759.1 | Ag | 0, 0.12 | 7, -1.81 | 93, -40.68 | 0, 0.00 |
| 760.3 | Au | 1, 0.35 | 7, -1.81 | 93, -40.56 | 0, 0.00 |
| 761.3 | Ag | 1, 0.83 | 6, -1.57 | 93, -40.64 | 0, -0.01 |
| 761.8 | Au | 1, 0.43 | 7, -1.88 | 92, -40.50 | 0, 0.00 |
| 762.1 | Au | 1, 0.43 | 7, -1.83 | 93, -40.62 | 0, 0.00 |
| 762.9 | Ag | 1, 0.59 | 7, -1.77 | 93, -40.64 | 0, 0.00 |
| 766.1 | Au | 1, 0.59 | 7, -1.91 | 92, -40.61 | 0, -0.01 |
| 805.3 | Au | 0, 0.03 | 76, -20.59 | 24, -10.54 | 0, 0.00 |
| 806.2 | Ag | 0, 0.12 | 76, -20.52 | 24, -10.62 | 0, 0.00 |
| 807.2 | Ag | 0, 0.07 | 76, -20.52 | 24, -10.70 | 0, 0.00 |
| 807.6 | Au | 0, 0.14 | 76, -20.52 | 24, -10.69 | 0, 0.00 |
| 824.0 | Ag | 0, 0.03 | 76, -21.05 | 24, -10.72 | 0, 0.00 |
| 824.6 | Au | 0, 0.03 | 76, -21.07 | 24, -10.74 | 0, 0.00 |
| 825.2 | Ag | 0, 0.04 | 76, -21.08 | 24, -10.75 | 0, 0.00 |
| 825.4 | Au | 0, 0.06 | 76, -21.09 | 24, -10.75 | 0, 0.00 |
| 1091.4 | Au | 0, 0.09 | 0, -0.17 | 99, -62.14 | 0, 0.00 |
| 1091.6 | Ag | 0, 0.12 | 0, -0.17 | 99, -62.12 | 0, 0.00 |
| 1092.7 | Ag | 0, 0.13 | 0, -0.13 | 100, -62.23 | 0, 0.00 |
| 1093.2 | Au | 0, 0.16 | 0, -0.15 | 99, -62.22 | 0, 0.00 |
| 1095.5 | Au | 0, 0.07 | 0, -0.09 | 100, -62.49 | 0, 0.00 |
| 1095.8 | Ag | 0, 0.14 | 0, -0.12 | 100, -62.42 | 0, 0.00 |
| 1096.9 | Au | 0, 0.17 | 0, -0.07 | 100, -62.52 | 0, 0.00 |
| 1097.3 | Ag | 0, 0.07 | 0, -0.11 | 100, -62.57 | 0, 0.00 |
| 1378.5 | Ag | 0, 0.10 | 71, -32.78 | 29, -21.98 | 0, -0.01 |
| 1384.5 | Au | 0, 0.36 | 71, -32.92 | 28, -21.88 | 0, -0.02 |
| 1386.7 | Ag | 1, 0.55 | 70, -32.67 | 29, -22.28 | 0, -0.01 |
| 1390.0 | Au | 0, 0.23 | 71, -32.87 | 29, -22.36 | 0, -0.02 |
| 1407.2 | Au | 0, 0.25 | 70, -33.03 | 29, -22.97 | 0, -0.07 |
| 1408.4 | Ag | 0, 0.30 | 70, -33.13 | 29, -22.94 | 0, 0.00 |
| 1410.5 | Au | 1, 0.60 | 71, -33.25 | 29, -22.61 | 0, -0.03 |
| 1412.3 | Ag | 0, 0.22 | 71, -33.29 | 29, -22.96 | 0, 0.00 |
| 1420.7 | Au | 0, 0.41 | 70, -33.28 | 30, -23.29 | 0, 0.00 |
| 1428.3 | Au | 0, 0.34 | 70, -33.55 | 29, -23.36 | 0, 0.00 |
| 1431.4 | Ag | 0, 0.39 | 70, -33.53 | 30, -23.54 | 0, -0.01 |
| 1435.4 | Ag | 1, 0.71 | 71, -33.85 | 29, -22.96 | 0, -0.02 |
| 1450.1 | Au | 1, 0.59 | 71, -34.47 | 28, -22.85 | 0, -0.01 |
| 1490.9 | Ag | 0, 0.07 | 70, -34.93 | 30, -24.75 | 0, 0.00 |
| 1491.3 | Ag | 1, 0.80 | 70, -35.13 | 29, -23.90 | 0, 0.00 |
| 1542.5 | Au | 0, 0.25 | 70, -35.87 | 30, -25.96 | 0, 0.00 |

For a small change of mass, or a mode that the element dominates, and unless the mode mixes with a near one of its own symmetry, a shift is close to ω[√(1 − s(1 − m/m′)) − 1], where m and m′ are the two masses and s is the element's share of the kinetic energy. That is exact for a diatomic molecule, and for any mode to first order in the change of mass. For the mode at 1097 cm⁻¹ (Ag) with ¹⁸O that is 1097.3 × [√(1 − 0.997 × 0.1111) − 1] = -62.54 cm⁻¹, against -62.57 from the whole matrix. The shifts are harmonic, and leave out the change of volume and the disorder of a mixture of isotopes.

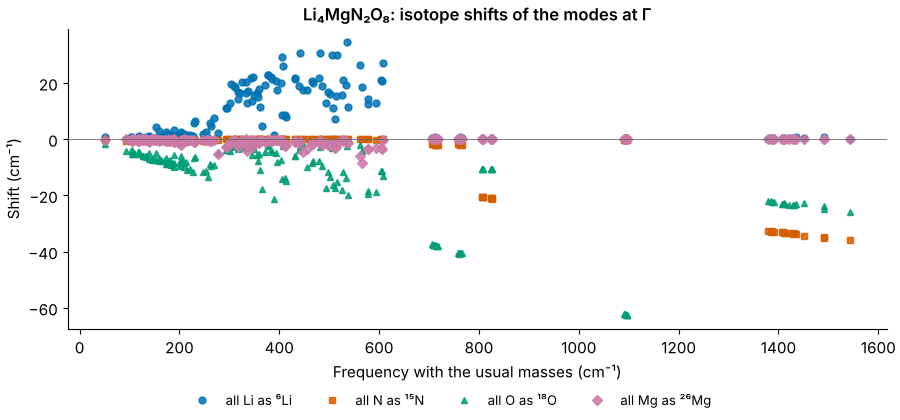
How far each real mode at Γ of ordering F1-1 (P-1) moves when all atoms of one element are given another isotope's mass.

## Ordering F1-4 (P1)

It stands for 11% of the polymorph at 300 K. Its modes are its own, so what follows isn't averaged with other orderings.

The modes are from r²SCAN+rVV10, in our DFT code.

Changing an isotope changes the masses and leaves the force constants alone, so the shifts show which atoms each line belongs to. The dynamical matrix was built again from the force constants that were calculated for the vibrations at Γ, with each of the elements below in turn given another mass, and modes were paired by the overlap of their eigenvectors. A star marks a pair whose squared overlap is under 0.7, where the new mass mixes neighbouring modes and the shift means little. The masses are physical constants.

| Element | Usual mass (amu) | Substituted mass (amu) |
| --- | --- | --- |
| Li | 6.940 | 6.015 |
| N | 14.007 | 15.000 |
| O | 15.999 | 17.999 |
| Mg | 24.305 | 25.983 |

| cm⁻¹ | Symmetry | Li's share (%), and shift with ⁶Li (cm⁻¹) | N's share (%), and shift with ¹⁵N (cm⁻¹) | O's share (%), and shift with ¹⁸O (cm⁻¹) | Mg's share (%), and shift with ²⁶Mg (cm⁻¹) |
| --- | --- | --- | --- | --- | --- |
| 51.8 | A | 18, 0.63 | 6, -0.10 | 60, -1.83 | 17, -0.30 |
| 93.5 | A | 2, 0.11 | 19, -0.61 | 78, -4.28 | 1, -0.04 |
| 103.3 | A | 9, 0.60 | 5, -0.20 | 81, -4.98 | 4, -0.18 |
| 104.3 | A | 8, 0.56 | 15, -0.56 | 75, -4.54 | 2, -0.07 |
| 107.5 | A | 11, 0.79 | 10, -0.39 | 66, -4.12 | 13, -0.46 |
| 108.5 | A | 2, 0.11 | 17, -0.66 | 80, -5.05 | 1, -0.04 |
| 110.8 | A | 3, 0.26 | 15, -0.60 | 80, -5.17 | 1, -0.04 |
| 113.4 | A | 11, 0.78 | 8, -0.33 | 72, -4.80 | 10, -0.37 |
| 116.1 | A | 2, 0.18 | 18, -0.75 | 78, -5.26 | 2, -0.07 |
| 121.2 | A | 6, 0.46 | 15, -0.67 | 74, -5.42 | 5, -0.53* |
| 121.5 | A | 9, 0.75 | 13, -0.50 | 65, -4.52 | 13, -0.24* |
| 125.8 | A | 3, 0.21 | 15, -0.66 | 82, -5.97 | 1, -0.04 |
| 130.0 | A | 2, 0.19 | 15, -0.68 | 83, -6.25 | 0, -0.02 |
| 132.0 | A | 4, 0.32 | 12, -0.54 | 81, -6.22 | 4, -0.19 |
| 134.5 | A | 8, 0.66 | 8, -0.37 | 79, -6.22 | 6, -0.26 |
| 135.4 | A | 7, 0.63 | 12, -0.54 | 80, -6.24 | 2, -0.07 |
| 139.2 | A | 14, 1.29 | 7, -0.36 | 65, -5.40 | 13, -0.62 |
| 143.9 | A | 2, 0.20 | 13, -0.69 | 84, -7.03 | 1, -0.03 |
| 145.3 | A | 9, 0.91 | 6, -0.32 | 82, -6.92 | 2, -0.11 |
| 148.3 | A | 4, 0.35 | 10, -0.52 | 86, -7.41 | 0, -0.02 |
| 150.1 | A | 5, 0.49 | 15, -0.79 | 78, -6.84 | 2, -0.10 |
| 156.2 | A | 3, 0.30 | 16, -0.90 | 81, -7.34 | 0, -0.01 |
| 158.4 | A | 8, 0.83 | 5, -0.25 | 82, -7.88* | 5, -0.32 |
| 158.7 | A | 10, 1.05 | 3, -0.16 | 85, -7.54* | 2, -0.05 |
| 162.7 | A | 9, 0.90 | 10, -0.56 | 77, -7.30 | 5, -0.30 |
| 169.3 | A | 8, 0.84 | 7, -0.40 | 83, -8.22 | 2, -0.12 |
| 171.8 | A | 7, 0.78 | 9, -0.59 | 81, -8.34 | 2, -0.20 |
| 172.8 | A | 4, 0.42 | 6, -0.34 | 85, -8.43* | 6, -0.34 |
| 174.1 | A | 4, 0.46 | 6, -0.36 | 87, -8.67 | 3, -0.15 |
| 177.8 | A | 6, 0.66 | 7, -0.43 | 80, -8.49 | 7, -0.56 |
| 178.5 | A | 5, 0.56 | 8, -0.49 | 81, -8.41 | 7, -0.37 |
| 179.6 | A | 5, 0.52 | 7, -0.46 | 87, -9.10 | 1, -0.07 |
| 180.5 | A | 8, 0.96 | 6, -0.38 | 80, -8.65 | 6, -0.43 |
| 183.4 | A | 3, 0.37 | 7, -0.47 | 83, -8.94 | 7, -0.49 |
| 184.4 | A | 10, 0.86 | 6, -0.39 | 72, -8.65* | 12, -1.02* |
| 186.0 | A | 14, 2.07 | 4, -0.23 | 60, -5.32* | 22, -0.94 |
| 189.3 | A | 8, 0.84 | 8, -0.55 | 82, -8.95 | 2, -0.16 |
| 193.8 | A | 11, 1.22 | 4, -0.26 | 77, -8.83 | 8, -0.55 |
| 195.1 | A | 8, 0.99 | 3, -0.18 | 82, -9.04 | 8, -0.46 |
| 199.9 | A | 19, 1.57* | 6, -0.44 | 72, -8.90 | 3, -0.28 |
| 201.3 | A | 10, 1.62* | 8, -0.56 | 79, -9.22 | 2, -0.43* |
| 203.9 | A | 16, 1.85 | 4, -0.30 | 44, -5.88 | 36, -2.29* |
| 205.8 | A | 6, 0.80 | 14, -0.95 | 79, -9.61 | 1, -0.11 |
| 208.8 | A | 28, 2.16* | 5, -0.44 | 57, -7.78* | 11, -0.81 |
| 209.5 | A | 34, 5.88* | 5, -0.26 | 53, -5.76* | 9, -0.53 |
| 211.2 | A | 19, 2.51* | 7, -0.50 | 68, -8.29* | 6, -0.41 |
| 214.9 | A | 14, 4.14* | 6, -0.43 | 71, -8.35* | 9, -0.63 |
| 218.5 | A | 6, 0.78 | 9, -0.72 | 79, -9.85 | 6, -0.45 |
| 220.6 | A | 12, 2.36 | 5, -0.36 | 68, -8.89 | 15, -1.21 |
| 223.1 | A | 9, 1.51 | 10, -0.77 | 71, -9.53* | 10, -0.71 |
| 226.2 | A | 8, 1.19 | 3, -0.21 | 88, -11.02* | 2, -0.13 |
| 230.1 | A | 11, 1.90 | 6, -0.46 | 63, -7.72 | 20, -1.32 |
| 246.6 | A | 12, 1.63 | 5, -0.40 | 81, -11.79 | 3, -0.26 |
| 256.5 | A | 8, 1.06 | 5, -0.41 | 82, -12.78* | 5, -0.48 |
| 257.2 | A | 5, 0.68 | 7, -0.65 | 87, -12.81* | 2, -0.16 |
| 262.1 | A | 27, 3.54 | 1, -0.07 | 53, -8.56 | 19, -1.79 |
| 264.3 | A | 34, 6.37 | 1, -0.13 | 56, -8.48 | 9, -0.78 |
| 268.1 | A | 41, 7.20 | 1, -0.06 | 51, -8.40 | 7, -0.82 |
| 276.9 | A | 34, 5.87 | 1, -0.09 | 31, -5.30 | 35, -3.18 |
| 280.1 | A | 61, 13.20 | 0, -0.04 | 13, -2.04 | 25, -2.27 |
| 286.4 | A | 55, 11.08* | 1, -0.05 | 13, -2.24 | 32, -2.95 |
| 293.9 | A | 29, 6.88* | 1, -0.14 | 41, -7.36 | 29, -2.85 |
| 296.1 | A | 85, 16.34* | 1, -0.09 | 11, -1.94 | 2, -0.30 |
| 302.8 | A | 81, 20.53 | 1, -0.10 | 14, -2.37 | 5, -0.89 |
| 309.1 | A | 42, 8.25* | 1, -0.06 | 18, -3.81 | 40, -3.68 |
| 311.0 | A | 68, 17.47* | 1, -0.06 | 14, -3.17 | 17, -2.47 |
| 313.1 | A | 82, 20.12 | 1, -0.13 | 12, -2.21* | 4, -0.20 |
| 315.8 | A | 28, 3.89* | 0, -0.02 | 25, -4.49* | 46, -4.46 |
| 323.2 | A | 63, 13.25 | 0, -0.06 | 29, -6.50 | 8, -0.79 |
| 328.6 | A | 81, 19.94 | 2, -0.20 | 16, -2.97 | 1, -0.08 |
| 331.1 | A | 80, 22.26* | 0, -0.04 | 17, -1.42* | 2, -0.32 |
| 332.7 | A | 67, 10.55* | 0, -0.05 | 25, -8.22* | 7, -0.74 |
| 334.6 | A | 79, 19.14 | 0, -0.04 | 15, -3.26 | 6, -0.66 |
| 338.0 | A | 79, 20.87 | 2, -0.21 | 19, -3.90* | 1, -0.07 |
| 342.1 | A | 83, 22.20 | 1, -0.12 | 14, -2.16 | 1, -0.17 |
| 343.7 | A | 56, 12.37* | 0, -0.05 | 38, -8.03* | 5, -0.65 |
| 351.3 | A | 65, 16.15* | 0, -0.04 | 29, -5.60* | 5, -0.68 |
| 351.7 | A | 82, 19.14* | 1, -0.10 | 15, -3.59* | 3, -0.29 |
| 354.5 | A | 74, 20.84 | 1, -0.07 | 21, -3.75 | 5, -0.56 |
| 359.3 | A | 59, 16.82* | 0, -0.05 | 36, -7.14 | 4, -0.51 |
| 361.6 | A | 77, 20.78 | 0, -0.05 | 17, -3.31 | 6, -0.75 |
| 371.7 | A | 76, 21.15 | 0, -0.05 | 21, -4.28* | 3, -0.33 |
| 375.8 | A | 70, 15.67* | 0, -0.05 | 23, -5.53 | 6, -0.95 |
| 377.7 | A | 67, 19.90* | 1, -0.08 | 26, -4.60* | 7, -0.84 |
| 381.7 | A | 51, 5.10* | 0, -0.02 | 43, -15.87* | 6, -0.74 |
| 382.0 | A | 60, 19.10* | 0, -0.06 | 36, -6.41* | 4, -0.49 |
| 384.8 | A | 70, 21.73 | 0, -0.06 | 23, -3.70 | 7, -0.84 |
| 388.9 | A | 55, 19.97* | 0, -0.03 | 38, -6.32* | 6, -0.79 |
| 391.8 | A | 57, 12.02* | 0, -0.04 | 38, -11.88* | 5, -0.67 |
| 394.1 | A | 58, 21.18* | 0, -0.03 | 39, -5.29* | 3, -0.47 |
| 395.2 | A | 78, 21.65* | 0, -0.03 | 15, -3.95 | 7, -0.80 |
| 400.0 | A | 84, 24.60 | 0, -0.03 | 14, -3.15 | 2, -0.29 |
| 401.1 | A | 83, 24.15* | 0, -0.03 | 13, -2.99 | 3, -0.49 |
| 407.7 | A | 76, 23.75* | 0, -0.03 | 21, -4.08 | 3, -0.50 |
| 411.2 | A | 62, 17.24* | 0, -0.03 | 29, -8.53* | 9, -1.12 |
| 416.1 | A | 50, 19.19* | 0, -0.04 | 40, -7.32* | 11, -1.42 |
| 418.5 | A | 60, 19.21* | 0, -0.01 | 31, -7.52 | 8, -1.09 |
| 428.8 | A | 73, 29.02* | 0, -0.03 | 21, -6.73 | 6, -0.88 |
| 432.4 | A | 80, 30.34* | 0, -0.02 | 18, -6.84* | 2, -0.28 |
| 438.6 | A | 46, 17.25* | 0, -0.03 | 48, -11.05* | 6, -1.26 |
| 443.7 | A | 31, 3.24* | 0, -0.01 | 54, -12.12* | 15, -2.16* |
| 445.2 | A | 33, 3.56* | 0, -0.01 | 44, -9.18 | 23, -2.88* |
| 461.1 | A | 70, 23.45* | 0, -0.05 | 26, -7.64 | 4, -0.82 |
| 468.1 | A | 41, 11.41* | 0, -0.04 | 30, -9.12 | 28, -4.23 |
| 473.8 | A | 76, 26.59* | 0, -0.03 | 14, -3.39 | 10, -1.70 |
| 476.1 | A | 73, 27.98 | 0, -0.02 | 16, -3.00 | 11, -1.63 |
| 480.9 | A | 33, 6.94* | 0, -0.01 | 49, -16.89* | 18, -2.86 |
| 484.5 | A | 56, 21.24* | 0, -0.02 | 29, -7.23 | 15, -2.49 |
| 488.3 | A | 60, 20.84* | 0, -0.02 | 26, -8.25* | 14, -2.13 |
| 495.9 | A | 53, 23.16* | 0, 0.00 | 43, -12.94* | 4, -0.72 |
| 501.8 | A | 34, 10.07* | 0, -0.01 | 54, -13.97* | 11, -2.16 |
| 505.4 | A | 44, 14.90 | 1, -0.10 | 40, -11.92 | 15, -2.46 |
| 508.0 | A | 65, 25.52* | 0, -0.03 | 23, -5.82* | 11, -1.51 |
| 511.4 | A | 69, 22.41* | 0, -0.04 | 19, -10.44* | 12, -2.09 |
| 513.4 | A | 50, 12.75* | 0, -0.01 | 45, -17.88* | 5, -0.76 |
| 519.9 | A | 29, 10.58* | 0, -0.01 | 56, -13.79* | 15, -2.47 |
| 526.5 | A | 34, 23.10* | 0, -0.02 | 64, -13.56* | 2, -0.24 |
| 530.2 | A | 68, 32.06* | 0, -0.03 | 23, -3.32* | 9, -1.79 |
| 531.3 | A | 45, 20.17* | 0, -0.04 | 46, -11.14* | 9, -1.54 |
| 538.6 | A | 24, 6.51* | 0, -0.03 | 64, -23.61* | 12, -2.21 |
| 541.4 | A | 68, 26.77* | 0, -0.04 | 28, -6.88* | 4, -0.67 |
| 553.9 | A | 63, 26.08* | 0, -0.03 | 9, -0.90 | 28, -4.51 |
| 559.9 | A | 35, 16.02* | 0, -0.03 | 35, -13.15 | 29, -5.11 |
| 571.2 | A | 21, 14.19* | 0, -0.03 | 74, -23.52* | 5, -0.81 |
| 581.4 | A | 38, 16.28 | 1, -0.22 | 44, -15.12 | 16, -2.92 |
| 588.0 | A | 43, 23.11 | 0, -0.03 | 39, -9.58 | 18, -3.34 |
| 602.1 | A | 50, 25.25 | 0, -0.08 | 44, -13.00 | 5, -1.01 |
| 606.9 | A | 45, 23.83 | 0, -0.04 | 27, -8.39 | 27, -5.16 |
| 616.5 | A | 41, 23.27 | 0, -0.05 | 43, -13.08 | 16, -2.72 |
| 705.6 | A | 1, 0.60 | 7, -1.72 | 92, -37.34 | 0, -0.01 |
| 707.9 | A | 1, 0.45 | 7, -1.75 | 92, -37.57 | 0, 0.00 |
| 708.7 | A | 1, 0.34 | 7, -1.78 | 92, -37.68 | 0, 0.00 |
| 710.5 | A | 1, 0.62 | 7, -1.68 | 92, -37.69 | 0, -0.01 |
| 713.2 | A | 0, 0.09 | 8, -2.00 | 92, -37.82 | 0, 0.00 |
| 715.0 | A | 0, 0.09 | 8, -2.03 | 92, -37.90 | 0, 0.00 |
| 716.2 | A | 0, 0.26 | 8, -1.91 | 92, -37.96 | 0, 0.00 |
| 718.9 | A | 0, 0.16 | 8, -1.98 | 92, -38.08 | 0, 0.00 |
| 757.5 | A | 1, 0.33 | 6, -1.69 | 93, -40.59 | 0, 0.00 |
| 758.6 | A | 0, 0.20 | 6, -1.74 | 93, -40.67 | 0, 0.00 |
| 760.9 | A | 1, 0.44 | 6, -1.69 | 93, -40.69 | 0, -0.01 |
| 761.2 | A | 1, 0.38 | 7, -1.85 | 93, -40.57 | 0, 0.00 |
| 762.0 | A | 1, 0.58 | 7, -1.79 | 93, -40.58 | 0, 0.00 |
| 763.3 | A | 1, 0.73 | 6, -1.73 | 93, -40.65 | 0, 0.00 |
| 765.2 | A | 1, 0.55 | 7, -1.88 | 92, -40.62 | 0, 0.00 |
| 767.4 | A | 1, 0.60 | 7, -1.94 | 92, -40.66 | 0, -0.01 |
| 802.7 | A | 0, 0.06 | 76, -20.52 | 24, -10.53 | 0, 0.00 |
| 806.0 | A | 0, 0.08 | 76, -20.54 | 24, -10.60 | 0, 0.00 |
| 807.6 | A | 0, 0.10 | 76, -20.51 | 24, -10.71 | 0, 0.00 |
| 809.7 | A | 0, 0.11 | 76, -20.57 | 24, -10.70 | 0, 0.00 |
| 821.8 | A | 0, 0.03 | 76, -21.03 | 23, -10.68 | 0, 0.00 |
| 823.7 | A | 0, 0.04 | 76, -21.03 | 24, -10.73 | 0, 0.00 |
| 825.8 | A | 0, 0.04 | 76, -21.10 | 24, -10.75 | 0, 0.00 |
| 826.3 | A | 0, 0.06 | 76, -21.11 | 24, -10.76 | 0, 0.00 |
| 1087.0 | A | 0, 0.12 | 1, -0.29 | 99, -61.71 | 0, 0.00 |
| 1089.3 | A | 0, 0.11 | 0, -0.20 | 99, -61.96 | 0, 0.00 |
| 1092.2 | A | 0, 0.12 | 0, -0.10 | 100, -62.25 | 0, 0.00 |
| 1092.9 | A | 0, 0.13 | 0, -0.18 | 99, -62.18 | 0, 0.00 |
| 1095.5 | A | 0, 0.12 | 0, -0.07 | 100, -62.48 | 0, 0.00 |
| 1096.6 | A | 0, 0.12 | 0, -0.10 | 100, -62.50 | 0, 0.00 |
| 1098.0 | A | 0, 0.16 | 0, -0.10 | 100, -62.54 | 0, 0.00 |
| 1099.1 | A | 0, 0.11 | 0, -0.08 | 100, -62.68 | 0, 0.00 |
| 1367.1 | A | 0, 0.20 | 71, -32.34 | 29, -21.93 | 0, -0.03 |
| 1379.6 | A | 0, 0.35 | 71, -32.61 | 29, -22.12 | 0, -0.01 |
| 1391.6 | A | 0, 0.28 | 71, -33.13 | 29, -22.02 | 0, -0.01 |
| 1398.4 | A | 0, 0.38 | 71, -33.05 | 29, -22.45 | 0, -0.01 |
| 1403.7 | A | 0, 0.27 | 70, -33.02 | 29, -22.75 | 0, -0.08 |
| 1408.5 | A | 0, 0.33 | 70, -33.16 | 29, -22.88 | 0, 0.00 |
| 1410.5 | A | 0, 0.31 | 71, -33.27 | 29, -22.82 | 0, -0.01 |
| 1413.0 | A | 0, 0.52 | 70, -33.23 | 29, -22.84 | 0, -0.02 |
| 1419.9 | A | 0, 0.38 | 70, -33.29 | 30, -23.26 | 0, 0.00 |
| 1430.0 | A | 0, 0.35 | 70, -33.52 | 30, -23.50 | 0, 0.00 |
| 1433.1 | A | 0, 0.40 | 70, -33.61 | 29, -23.52 | 0, -0.01 |
| 1435.5 | A | 1, 0.65 | 70, -33.81 | 29, -23.06 | 0, -0.02 |
| 1450.6 | A | 1, 0.61 | 71, -34.48 | 28, -22.85 | 0, -0.01 |
| 1487.9 | A | 0, 0.35 | 70, -34.96 | 29, -24.35 | 0, 0.00 |
| 1493.9 | A | 0, 0.51 | 70, -35.09 | 29, -24.32 | 0, 0.00 |
| 1542.6 | A | 0, 0.24 | 70, -35.88 | 30, -25.96 | 0, 0.00 |

For a small change of mass, or a mode that the element dominates, and unless the mode mixes with a near one of its own symmetry, a shift is close to ω[√(1 − s(1 − m/m′)) − 1], where m and m′ are the two masses and s is the element's share of the kinetic energy. That is exact for a diatomic molecule, and for any mode to first order in the change of mass. For the mode at 1099 cm⁻¹ (A) with ¹⁸O that is 1099.1 × [√(1 − 0.997 × 0.1111) − 1] = -62.66 cm⁻¹, against -62.68 from the whole matrix. The shifts are harmonic, and leave out the change of volume and the disorder of a mixture of isotopes.

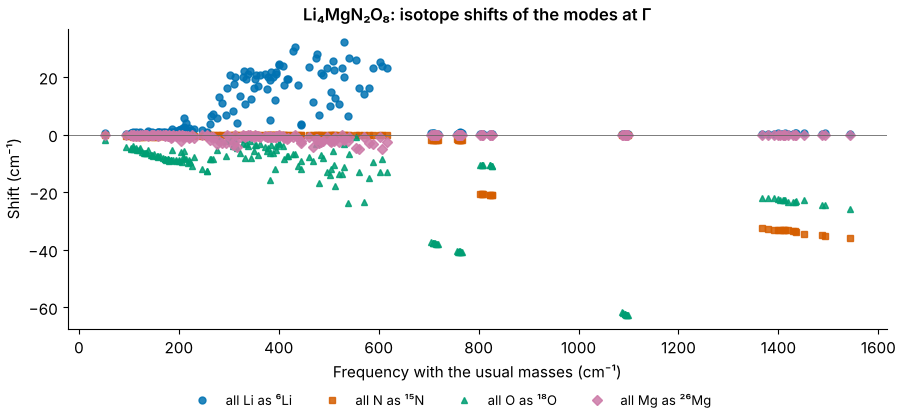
How far each real mode at Γ of ordering F1-4 (P1) moves when all atoms of one element are given another isotope's mass.
